# Absorption with the atoms in motion: SmMgScInF11, polymorph F1

The nominal charges in SmMgScInF11 are Sm +3, Mg +2, Sc +3, In +3 and F -1.

## Absorption with the atoms in motion, of SmMgScInF11 in polymorph F1

Structure: F1-1 (C2/c), 60 atoms; these results are for that ordering alone

Displacing a supercell's atoms lets light drive transitions that the static crystal forbids, by momentum or by symmetry, and it shifts and smears the allowed ones. So the independent-particle spectrum of the main supercell of 120 atoms, from the calculation of the gap against temperature, is compared at rest and as displaced for 300 K. Each is VASP's, in r²SCAN+rVV10 at the held density, on a 3×2×2 mesh of 6 distinct wave vectors, with Gaussians of 0.1 eV. It is used up to 10.46 eV, within which the empty bands cover every transition. The density comes from one wave vector and the mesh need not have the crystal's symmetry, so directions that should be alike can differ a little.

### At rest

The least gap on the mesh is 6.4581 eV. VASP printed these diagonal components:

```
  frequency dependent IMAGINARY DIELECTRIC FUNCTION (independent particle, no local field effects) density-density
     E(ev)      X         Y         Z
    5.000000    0.000000    0.000000    0.000000
    5.100000    0.000000    0.000000    0.000000
    5.200000    0.000000    0.000000    0.000000
    5.300000    0.000000    0.000000    0.000000
    5.400000    0.000000    0.000000    0.000000
    5.500000    0.000000    0.000000    0.000000
    5.600000    0.000000    0.000000    0.000000
    5.700000    0.000000    0.000000    0.000000
    5.800000    0.000000    0.000000    0.000000
    5.900000    0.000000    0.000000    0.000000
    6.000000    0.000000    0.000000    0.000000
    6.100000    0.000000    0.000000    0.000000
    6.200000    0.000009    0.000002    0.000001
    6.300000    0.001303    0.000351    0.000088
    6.400000    0.032078    0.011475    0.001309
    6.500000    0.146719    0.095007    0.006800
    6.600000    0.200009    0.300392    0.028499
    6.700000    0.248741    0.334985    0.083325
    6.800000    0.365957    0.274498    0.162578
    6.900000    0.393775    0.300178    0.196191
    7.000000    0.417242    0.312131    0.278820
    7.100000    0.480101    0.358531    0.447559
    7.200000    0.539607    0.330609    0.538368
    7.300000    0.647931    0.360015    0.716310
    7.400000    0.686716    0.347421    0.838453
    7.500000    0.808362    0.346692    0.988863
    7.600000    0.919900    0.448435    1.009607
    7.700000    0.843326    0.481401    0.978178
    7.800000    0.818256    0.532726    1.164837
    7.900000    0.903643    0.698292    1.315308
    8.000000    1.003075    0.862445    1.370653
    8.100000    1.064560    0.950698    1.421236
    8.200000    1.151770    1.137823    1.396490
    8.300000    1.220693    1.229139    1.276444
    8.400000    1.307727    1.291190    1.271046
    8.500000    1.307507    1.329321    1.318531
    8.600000    1.191646    1.268281    1.214155
    8.700000    1.159296    1.192172    1.170581
    8.800000    1.183876    1.219492    1.175863
    8.900000    1.136901    1.367225    1.148967
    9.000000    1.155035    1.445949    1.210992
    9.100000    1.287833    1.514960    1.458282
    9.200000    1.387980    1.618224    1.845966
    9.300000    1.471903    1.566798    2.123923
    9.400000    1.547227    1.497330    2.476052
    9.500000    1.699252    1.443782    2.945694
    9.600000    1.769740    1.527311    3.194173
    9.700000    1.791270    1.637224    3.013197
    9.800000    1.792409    1.771921    2.826094
    9.900000    1.830414    2.025379    2.846569
   10.000000    1.889210    2.134988    2.931135
   10.100000    2.077004    2.197503    2.896284
   10.200000    2.264020    2.194072    3.091714
   10.300000    2.284273    2.051928    3.138656
   10.400000    2.309594    2.004584    2.897463
```

### At 300 K, pattern 1, forward

The least gap on the mesh is 5.7330 eV. VASP printed these diagonal components:

```
  frequency dependent IMAGINARY DIELECTRIC FUNCTION (independent particle, no local field effects) density-density
     E(ev)      X         Y         Z
    5.000000    0.000000    0.000000    0.000000
    5.100000    0.000000    0.000000    0.000000
    5.200000    0.000000    0.000000    0.000000
    5.300000    0.000000    0.000000    0.000000
    5.400000    0.000000    0.000000    0.000000
    5.500000    0.000028    0.000044    0.000012
    5.600000    0.001599    0.002027    0.000528
    5.700000    0.017500    0.017126    0.004040
    5.800000    0.049424    0.045318    0.008540
    5.900000    0.080219    0.065794    0.016132
    6.000000    0.125568    0.082255    0.024735
    6.100000    0.154493    0.094060    0.041290
    6.200000    0.204776    0.128136    0.079250
    6.300000    0.262697    0.192546    0.109079
    6.400000    0.294967    0.202668    0.132263
    6.500000    0.311002    0.218235    0.206791
    6.600000    0.334134    0.298531    0.323021
    6.700000    0.401839    0.331961    0.432985
    6.800000    0.488366    0.320477    0.511868
    6.900000    0.533894    0.352161    0.547407
    7.000000    0.555838    0.388893    0.645032
    7.100000    0.610029    0.448540    0.745294
    7.200000    0.720480    0.537419    0.803414
    7.300000    0.789664    0.610757    0.896482
    7.400000    0.842377    0.669561    1.045476
    7.500000    0.865263    0.716461    1.078314
    7.600000    0.836516    0.799972    1.051742
    7.700000    0.872213    0.830445    1.144271
    7.800000    0.907018    0.874517    1.225192
    7.900000    0.936705    0.962874    1.280673
    8.000000    0.942823    1.033166    1.333782
    8.100000    0.930604    1.010404    1.301020
    8.200000    0.986139    1.059921    1.240539
    8.300000    1.040298    1.140311    1.222201
    8.400000    1.058468    1.158484    1.222150
    8.500000    1.086148    1.236602    1.298291
    8.600000    1.203352    1.353445    1.400667
    8.700000    1.270706    1.370605    1.455507
    8.800000    1.310828    1.381013    1.516150
    8.900000    1.351853    1.445335    1.684764
    9.000000    1.405456    1.481371    1.897215
    9.100000    1.456100    1.532198    2.101787
    9.200000    1.502524    1.579955    2.210970
    9.300000    1.566074    1.680791    2.302303
    9.400000    1.625778    1.785374    2.468612
    9.500000    1.667619    1.860308    2.591136
    9.600000    1.739579    1.924443    2.660243
    9.700000    1.806568    1.982128    2.694989
    9.800000    1.876969    2.027921    2.656201
    9.900000    1.979691    2.075535    2.660779
   10.000000    2.031672    2.091613    2.644286
   10.100000    2.010085    2.114408    2.561977
   10.200000    2.045883    2.233166    2.454931
   10.300000    2.129526    2.326830    2.410658
   10.400000    2.147279    2.343172    2.347668
```

### At 300 K, pattern 1, reversed

The least gap on the mesh is 5.6419 eV. VASP printed these diagonal components:

```
  frequency dependent IMAGINARY DIELECTRIC FUNCTION (independent particle, no local field effects) density-density
     E(ev)      X         Y         Z
    5.000000    0.000000    0.000000    0.000000
    5.100000    0.000000    0.000000    0.000000
    5.200000    0.000000    0.000000    0.000000
    5.300000    0.000000    0.000000    0.000000
    5.400000    0.000023    0.000018    0.000000
    5.500000    0.001200    0.000918    0.000006
    5.600000    0.009714    0.007502    0.000056
    5.700000    0.017222    0.014479    0.000248
    5.800000    0.016603    0.025505    0.001560
    5.900000    0.027342    0.050134    0.006241
    6.000000    0.041131    0.067546    0.017254
    6.100000    0.048658    0.084329    0.029835
    6.200000    0.083622    0.108142    0.050859
    6.300000    0.158027    0.142446    0.066257
    6.400000    0.219945    0.170533    0.082878
    6.500000    0.248724    0.199635    0.129756
    6.600000    0.268413    0.208240    0.160964
    6.700000    0.308532    0.244078    0.210265
    6.800000    0.383146    0.283568    0.286381
    6.900000    0.488801    0.300189    0.389396
    7.000000    0.545678    0.308592    0.532727
    7.100000    0.594776    0.311288    0.630780
    7.200000    0.617401    0.348927    0.747070
    7.300000    0.627676    0.402527    0.854081
    7.400000    0.662273    0.443031    0.965941
    7.500000    0.715523    0.505823    1.037024
    7.600000    0.818423    0.597196    1.121139
    7.700000    0.939783    0.628635    1.196059
    7.800000    1.075054    0.665704    1.280178
    7.900000    1.175132    0.719042    1.296932
    8.000000    1.183952    0.744331    1.269146
    8.100000    1.206197    0.834157    1.261399
    8.200000    1.231014    0.978613    1.272058
    8.300000    1.200315    1.129321    1.291009
    8.400000    1.176299    1.213293    1.356854
    8.500000    1.276644    1.277215    1.504570
    8.600000    1.368074    1.299866    1.563568
    8.700000    1.415721    1.321842    1.594443
    8.800000    1.428096    1.405222    1.683386
    8.900000    1.435078    1.551424    1.835926
    9.000000    1.492377    1.698477    1.930459
    9.100000    1.530028    1.723864    2.041711
    9.200000    1.590555    1.739598    2.223476
    9.300000    1.617114    1.807034    2.447609
    9.400000    1.699194    1.874624    2.586528
    9.500000    1.761590    1.929678    2.628021
    9.600000    1.805682    1.963492    2.749489
    9.700000    1.867019    2.029424    2.807664
    9.800000    1.934383    2.199926    2.714379
    9.900000    2.028387    2.356363    2.676178
   10.000000    2.059914    2.415953    2.643730
   10.100000    2.051124    2.384964    2.594752
   10.200000    2.134735    2.335532    2.574412
   10.300000    2.255515    2.388854    2.463717
   10.400000    2.275189    2.364993    2.330872
```

### At 300 K, pattern 2, forward

The least gap on the mesh is 5.5751 eV. VASP printed these diagonal components:

```
  frequency dependent IMAGINARY DIELECTRIC FUNCTION (independent particle, no local field effects) density-density
     E(ev)      X         Y         Z
    5.000000    0.000000    0.000000    0.000000
    5.100000    0.000000    0.000000    0.000000
    5.200000    0.000000    0.000000    0.000000
    5.300000    0.000001    0.000005    0.000000
    5.400000    0.000066    0.000471    0.000006
    5.500000    0.001009    0.006975    0.000087
    5.600000    0.003520    0.020741    0.000215
    5.700000    0.013021    0.033069    0.000839
    5.800000    0.042485    0.046095    0.007562
    5.900000    0.068748    0.054860    0.019979
    6.000000    0.081335    0.073828    0.021971
    6.100000    0.107115    0.113402    0.026986
    6.200000    0.162005    0.168300    0.065028
    6.300000    0.210653    0.186953    0.113974
    6.400000    0.267785    0.164967    0.150031
    6.500000    0.277504    0.161987    0.199994
    6.600000    0.292791    0.197416    0.316138
    6.700000    0.425794    0.242646    0.463784
    6.800000    0.556948    0.298252    0.517170
    6.900000    0.535170    0.300081    0.488850
    7.000000    0.513099    0.307185    0.521318
    7.100000    0.554326    0.358315    0.611639
    7.200000    0.633820    0.419368    0.672282
    7.300000    0.709012    0.454654    0.744209
    7.400000    0.718516    0.486540    0.858612
    7.500000    0.709012    0.534817    0.960195
    7.600000    0.766706    0.573224    1.059747
    7.700000    0.840755    0.643202    1.143787
    7.800000    0.948116    0.757503    1.200516
    7.900000    1.013179    0.830191    1.198426
    8.000000    1.012509    0.891942    1.196845
    8.100000    1.130327    0.985962    1.241132
    8.200000    1.215584    1.064217    1.293697
    8.300000    1.215500    1.164086    1.325365
    8.400000    1.205152    1.182860    1.354118
    8.500000    1.237103    1.201987    1.366230
    8.600000    1.281960    1.311240    1.457537
    8.700000    1.288683    1.425940    1.573013
    8.800000    1.335184    1.468598    1.723183
    8.900000    1.402237    1.534850    1.899532
    9.000000    1.418142    1.621686    2.010380
    9.100000    1.455225    1.686733    2.058140
    9.200000    1.529571    1.737405    2.228447
    9.300000    1.621447    1.748375    2.452068
    9.400000    1.673406    1.761897    2.557722
    9.500000    1.710464    1.833831    2.571006
    9.600000    1.753961    1.938659    2.527736
    9.700000    1.810404    2.022434    2.511740
    9.800000    1.878466    2.073856    2.500678
    9.900000    1.940393    2.162546    2.475041
   10.000000    2.007846    2.182718    2.486314
   10.100000    2.025534    2.195465    2.595345
   10.200000    2.044152    2.239024    2.622710
   10.300000    2.122960    2.346611    2.571605
   10.400000    2.190693    2.499994    2.508099
```

### At 300 K, pattern 2, reversed

The least gap on the mesh is 5.7165 eV. VASP printed these diagonal components:

```
  frequency dependent IMAGINARY DIELECTRIC FUNCTION (independent particle, no local field effects) density-density
     E(ev)      X         Y         Z
    5.000000    0.000000    0.000000    0.000000
    5.100000    0.000000    0.000000    0.000000
    5.200000    0.000000    0.000000    0.000000
    5.300000    0.000000    0.000000    0.000000
    5.400000    0.000001    0.000000    0.000000
    5.500000    0.000132    0.000074    0.000026
    5.600000    0.005114    0.003982    0.001549
    5.700000    0.037388    0.037792    0.015377
    5.800000    0.085270    0.098914    0.037650
    5.900000    0.110506    0.149905    0.049435
    6.000000    0.101495    0.148862    0.055231
    6.100000    0.097022    0.088340    0.073353
    6.200000    0.152573    0.099240    0.144494
    6.300000    0.192606    0.178664    0.253763
    6.400000    0.243318    0.276894    0.290897
    6.500000    0.247482    0.235867    0.250713
    6.600000    0.290103    0.211066    0.264847
    6.700000    0.376293    0.293551    0.352375
    6.800000    0.452882    0.350248    0.413223
    6.900000    0.481928    0.338224    0.517762
    7.000000    0.510655    0.344132    0.626159
    7.100000    0.591621    0.395121    0.743758
    7.200000    0.635544    0.419369    0.868732
    7.300000    0.693736    0.455144    0.856322
    7.400000    0.761533    0.548711    0.859285
    7.500000    0.852214    0.656223    1.075420
    7.600000    0.925496    0.731017    1.176960
    7.700000    0.939492    0.771197    1.230976
    7.800000    1.022101    0.805937    1.324126
    7.900000    1.065970    0.851529    1.328068
    8.000000    1.051998    0.926238    1.324933
    8.100000    1.092736    0.994086    1.365136
    8.200000    1.137444    1.063786    1.337252
    8.300000    1.164245    1.106037    1.350738
    8.400000    1.195657    1.187765    1.390274
    8.500000    1.212846    1.284212    1.409502
    8.600000    1.199044    1.297407    1.393587
    8.700000    1.224044    1.292428    1.442590
    8.800000    1.281071    1.324230    1.654781
    8.900000    1.333986    1.309136    1.854321
    9.000000    1.361607    1.341173    1.913241
    9.100000    1.428709    1.466333    2.026043
    9.200000    1.509401    1.601112    2.170935
    9.300000    1.624653    1.640331    2.303269
    9.400000    1.772517    1.680998    2.469495
    9.500000    1.822464    1.725394    2.604886
    9.600000    1.842457    1.784694    2.661270
    9.700000    1.951155    1.828860    2.691455
    9.800000    2.037070    1.893124    2.626016
    9.900000    2.067659    1.935661    2.601403
   10.000000    2.123321    2.100152    2.676375
   10.100000    2.220241    2.338429    2.643680
   10.200000    2.289374    2.449891    2.516643
   10.300000    2.262186    2.488752    2.458248
   10.400000    2.190115    2.497152    2.428113
```

### The onset and the weight

VASP's data file has the same curves more finely. Averaged over the three directions, over steps of 0.02 eV, and over each pair of arrangements, they are:

```
E (eV), at rest, pattern 1, pattern 2
5.40 0.0000 0.0000 0.0001
5.42 0.0000 0.0000 0.0002
5.44 0.0000 0.0000 0.0003
5.46 0.0000 0.0001 0.0006
5.48 0.0000 0.0002 0.0009
5.50 0.0000 0.0004 0.0014
5.52 0.0000 0.0007 0.0020
5.54 0.0000 0.0011 0.0027
5.56 0.0000 0.0017 0.0035
5.58 0.0000 0.0025 0.0045
5.60 0.0000 0.0036 0.0059
5.62 0.0000 0.0048 0.0077
5.64 0.0000 0.0063 0.0102
5.66 0.0000 0.0079 0.0136
5.68 0.0000 0.0098 0.0178
5.70 0.0000 0.0118 0.0230
5.72 0.0000 0.0140 0.0287
5.74 0.0000 0.0164 0.0349
5.76 0.0000 0.0189 0.0411
5.78 0.0000 0.0216 0.0472
5.80 0.0000 0.0245 0.0530
5.82 0.0000 0.0275 0.0585
5.84 0.0000 0.0306 0.0635
5.86 0.0000 0.0339 0.0682
5.88 0.0000 0.0373 0.0722
5.90 0.0000 0.0410 0.0755
5.92 0.0000 0.0448 0.0780
5.94 0.0000 0.0487 0.0797
5.96 0.0000 0.0526 0.0806
5.98 0.0000 0.0563 0.0807
6.00 0.0000 0.0597 0.0804
6.02 0.0000 0.0629 0.0799
6.04 0.0000 0.0658 0.0795
6.06 0.0000 0.0687 0.0797
6.08 0.0000 0.0718 0.0812
6.10 0.0000 0.0755 0.0845
6.12 0.0000 0.0800 0.0901
6.14 0.0000 0.0857 0.0981
6.16 0.0000 0.0925 0.1081
6.18 0.0000 0.1004 0.1197
6.20 0.0000 0.1092 0.1319
6.22 0.0000 0.1186 0.1442
6.24 0.0000 0.1282 0.1561
6.26 0.0001 0.1378 0.1675
6.28 0.0002 0.1469 0.1785
6.30 0.0006 0.1551 0.1894
6.32 0.0013 0.1623 0.2002
6.34 0.0027 0.1684 0.2105
6.36 0.0051 0.1737 0.2197
6.38 0.0091 0.1787 0.2272
6.40 0.0151 0.1839 0.2321
6.42 0.0236 0.1897 0.2345
6.44 0.0349 0.1962 0.2343
6.46 0.0487 0.2033 0.2326
6.48 0.0649 0.2110 0.2304
6.50 0.0829 0.2190 0.2291
6.52 0.1021 0.2274 0.2296
6.54 0.1217 0.2362 0.2329
6.56 0.1412 0.2455 0.2394
6.58 0.1596 0.2553 0.2492
6.60 0.1762 0.2656 0.2622
6.62 0.1902 0.2763 0.2782
6.64 0.2014 0.2873 0.2966
6.66 0.2100 0.2986 0.3167
6.68 0.2166 0.3101 0.3379
6.70 0.2224 0.3216 0.3590
6.72 0.2285 0.3331 0.3790
6.74 0.2359 0.3446 0.3969
6.76 0.2452 0.3560 0.4118
6.78 0.2561 0.3674 0.4233
6.80 0.2676 0.3790 0.4313
6.82 0.2784 0.3906 0.4363
6.84 0.2871 0.4022 0.4392
6.86 0.2927 0.4136 0.4409
6.88 0.2955 0.4245 0.4422
6.90 0.2967 0.4353 0.4437
6.92 0.2982 0.4462 0.4460
6.94 0.3018 0.4576 0.4495
6.96 0.3091 0.4698 0.4545
6.98 0.3207 0.4828 0.4614
7.00 0.3362 0.4961 0.4706
7.02 0.3549 0.5093 0.4821
7.04 0.3751 0.5219 0.4956
7.06 0.3952 0.5338 0.5106
7.08 0.4134 0.5452 0.5265
7.10 0.4285 0.5568 0.5424
7.12 0.4397 0.5693 0.5578
7.14 0.4476 0.5831 0.5722
7.16 0.4536 0.5980 0.5854
7.18 0.4602 0.6136 0.5974
7.20 0.4698 0.6291 0.6081
7.22 0.4842 0.6438 0.6179
7.24 0.5037 0.6575 0.6270
7.26 0.5270 0.6705 0.6355
7.28 0.5515 0.6834 0.6438
7.30 0.5745 0.6969 0.6522
7.32 0.5935 0.7114 0.6609
7.34 0.6071 0.7267 0.6702
7.36 0.6155 0.7424 0.6805
7.38 0.6203 0.7575 0.6922
7.40 0.6244 0.7713 0.7057
7.42 0.6309 0.7835 0.7212
7.44 0.6427 0.7939 0.7388
7.46 0.6613 0.8030 0.7580
7.48 0.6861 0.8114 0.7781
7.50 0.7147 0.8198 0.7979
7.52 0.7430 0.8285 0.8166
7.54 0.7671 0.8379 0.8334
7.56 0.7839 0.8481 0.8482
7.58 0.7920 0.8592 0.8609
7.60 0.7923 0.8709 0.8721
7.62 0.7872 0.8831 0.8824
7.64 0.7796 0.8958 0.8926
7.66 0.7725 0.9088 0.9032
7.68 0.7682 0.9219 0.9150
7.70 0.7679 0.9352 0.9284
7.72 0.7726 0.9487 0.9433
7.74 0.7823 0.9625 0.9597
7.76 0.7969 0.9764 0.9769
7.78 0.8161 0.9905 0.9938
7.80 0.8388 1.0046 1.0096
7.82 0.8640 1.0183 1.0231
7.84 0.8908 1.0312 1.0337
7.86 0.9182 1.0430 1.0410
7.88 0.9455 1.0532 1.0455
7.90 0.9723 1.0618 1.0478
7.92 0.9980 1.0687 1.0492
7.94 1.0220 1.0743 1.0509
7.96 1.0436 1.0786 1.0541
7.98 1.0625 1.0819 1.0595
8.00 1.0786 1.0845 1.0676
8.02 1.0924 1.0863 1.0782
8.04 1.1049 1.0874 1.0910
8.06 1.1173 1.0882 1.1054
8.08 1.1306 1.0890 1.1203
8.10 1.1456 1.0907 1.1348
8.12 1.1624 1.0940 1.1482
8.14 1.1803 1.0995 1.1599
8.16 1.1985 1.1073 1.1698
8.18 1.2150 1.1171 1.1781
8.20 1.2284 1.1280 1.1853
8.22 1.2376 1.1392 1.1921
8.24 1.2423 1.1494 1.1989
8.26 1.2434 1.1582 1.2060
8.28 1.2426 1.1652 1.2134
8.30 1.2422 1.1705 1.2210
8.32 1.2443 1.1747 1.2284
8.34 1.2502 1.1787 1.2353
8.36 1.2603 1.1832 1.2416
8.38 1.2742 1.1893 1.2473
8.40 1.2900 1.1978 1.2527
8.42 1.3054 1.2092 1.2580
8.44 1.3179 1.2236 1.2639
8.46 1.3251 1.2407 1.2704
8.48 1.3253 1.2598 1.2776
8.50 1.3180 1.2799 1.2853
8.52 1.3042 1.2999 1.2933
8.54 1.2857 1.3190 1.3012
8.56 1.2649 1.3363 1.3088
8.58 1.2440 1.3516 1.3161
8.60 1.2249 1.3647 1.3235
8.62 1.2084 1.3756 1.3312
8.64 1.1950 1.3846 1.3397
8.66 1.1848 1.3921 1.3496
8.68 1.1779 1.3986 1.3611
8.70 1.1742 1.4048 1.3746
8.72 1.1738 1.4114 1.3899
8.74 1.1763 1.4191 1.4070
8.76 1.1809 1.4286 1.4254
8.78 1.1868 1.4403 1.4447
8.80 1.1931 1.4543 1.4645
8.82 1.1990 1.4705 1.4843
8.84 1.2043 1.4888 1.5038
8.86 1.2089 1.5085 1.5224
8.88 1.2132 1.5294 1.5398
8.90 1.2178 1.5507 1.5555
8.92 1.2231 1.5721 1.5693
8.94 1.2302 1.5931 1.5812
8.96 1.2400 1.6133 1.5915
8.98 1.2533 1.6326 1.6012
9.00 1.2709 1.6509 1.6111
9.02 1.2931 1.6681 1.6223
9.04 1.3195 1.6846 1.6353
9.06 1.3500 1.7004 1.6505
9.08 1.3838 1.7158 1.6678
9.10 1.4205 1.7309 1.6869
9.12 1.4595 1.7459 1.7075
9.14 1.5001 1.7608 1.7291
9.16 1.5411 1.7759 1.7513
9.18 1.5808 1.7916 1.7738
9.20 1.6171 1.8079 1.7961
9.22 1.6481 1.8251 1.8180
9.24 1.6728 1.8432 1.8391
9.26 1.6918 1.8623 1.8595
9.28 1.7069 1.8825 1.8792
9.30 1.7210 1.9035 1.8983
9.32 1.7368 1.9253 1.9171
9.34 1.7564 1.9472 1.9354
9.36 1.7805 1.9685 1.9531
9.38 1.8088 1.9885 1.9701
9.40 1.8404 2.0066 1.9859
9.42 1.8745 2.0224 2.0005
9.44 1.9110 2.0363 2.0136
9.46 1.9494 2.0489 2.0253
9.48 1.9892 2.0609 2.0356
9.50 2.0295 2.0731 2.0446
9.52 2.0681 2.0857 2.0527
9.54 2.1026 2.0990 2.0603
9.56 2.1308 2.1127 2.0679
9.58 2.1512 2.1266 2.0760
9.60 2.1633 2.1405 2.0849
9.62 2.1680 2.1539 2.0945
9.64 2.1670 2.1667 2.1049
9.66 2.1622 2.1785 2.1156
9.68 2.1552 2.1889 2.1261
9.70 2.1472 2.1979 2.1359
9.72 2.1391 2.2055 2.1448
9.74 2.1318 2.2123 2.1523
9.76 2.1268 2.2190 2.1585
9.78 2.1258 2.2264 2.1637
9.80 2.1306 2.2351 2.1682
9.82 2.1421 2.2455 2.1725
9.84 2.1601 2.2575 2.1772
9.86 2.1831 2.2706 2.1827
9.88 2.2087 2.2838 2.1892
9.90 2.2340 2.2960 2.1972
9.92 2.2569 2.3061 2.2069
9.94 2.2764 2.3132 2.2185
9.96 2.2925 2.3169 2.2319
9.98 2.3061 2.3171 2.2468
10.00 2.3184 2.3144 2.2628
10.02 2.3305 2.3095 2.2793
10.04 2.3430 2.3034 2.2956
10.06 2.3567 2.2970 2.3110
10.08 2.3723 2.2910 2.3247
10.10 2.3905 2.2863 2.3363
10.12 2.4120 2.2835 2.3454
10.14 2.4371 2.2830 2.3519
10.16 2.4646 2.2851 2.3562
10.18 2.4922 2.2897 2.3588
10.20 2.5161 2.2965 2.3603
10.22 2.5325 2.3047 2.3617
10.24 2.5382 2.3131 2.3636
10.26 2.5321 2.3207 2.3665
10.28 2.5155 2.3262 2.3704
10.30 2.4914 2.3290 2.3751
10.32 2.4642 2.3286 2.3797
10.34 2.4385 2.3251 2.3837
10.36 2.4182 2.3189 2.3863
10.38 2.4063 2.3108 2.3870
10.40 2.4046 2.3015 2.3856
10.42 2.4136 2.2920 2.3820
```

Each is summed from zero, a row standing for 0.01 eV on either side, and the table gives the photon energy by which the area reaches each value. Areas are used since the mesh leaves spikes in the curve itself.

| Area under ε₂ from zero (eV) | Reached at rest by (eV) | At 300 K, pattern 1 (eV) | At 300 K, pattern 2 (eV) | Shift (meV) |
| --- | --- | --- | --- | --- |
| 0.01 | 6.548 | 5.983 | 5.873 | −620 ± 55 |
| 0.03 | 6.661 | 6.228 | 6.123 | −485 ± 52 |
| 0.1 | 6.929 | 6.595 | 6.503 | −380 ± 46 |
| 0.3 | 7.371 | 7.090 | 7.035 | −309 ± 27 |
| 1 | 8.166 | 7.938 | 7.927 | −234 ± 6 |
| 3 | 9.569 | 9.352 | 9.345 | −221 ± 3 |

The area in each window, in eV, shows how the motion changes the absorption there.

| Window (eV) | At rest | At 300 K |
| --- | --- | --- |
| 5.5 to 6.0 | 0.0000 | 0.0154 ± 0.0045 |
| 6.0 to 6.5 | 0.0050 | 0.0727 ± 0.0066 |
| 6.5 to 7.0 | 0.1173 | 0.1799 ± 0.0042 |
| 7.0 to 7.5 | 0.2617 | 0.3227 ± 0.0088 |
| 7.5 to 8.0 | 0.4275 | 0.4811 ± 0.0016 |
| 8.0 to 8.5 | 0.6115 | 0.5866 ± 0.0104 |
| 8.5 to 9.0 | 0.6092 | 0.7203 ± 0.0038 |
| 9.0 to 9.5 | 0.8241 | 0.9254 ± 0.0059 |
| 9.5 to 10.0 | 1.0861 | 1.0903 ± 0.0167 |

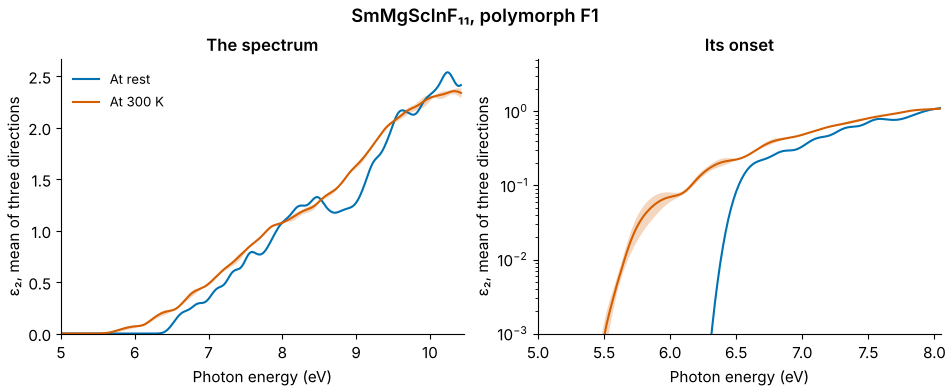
The imaginary part of the permittivity in a supercell of 120 atoms, at rest and displaced as at 300 K, on a linear and a logarithmic scale. The shading spans the two pairs of arrangements. Both curves have the same Gaussian smearing of 0.1 eV.

### Limits

The mesh's least gap at rest is 6.46 eV, against 6.33 eV at the wave vectors where the gap's shift is followed. A mesh this coarse can leave false peaks in either curve, and no finer one was tried.

The smallest areas can follow the smearing's tail and each arrangement's outermost levels, whose least gaps on the mesh are 5.73, 5.64, 5.58 and 5.72 eV. Those depend on the supercell's size, so these shifts aren't the gap's.

Electrons and holes don't interact, the gap is that of r²SCAN+rVV10, and spin–orbit coupling, thermal expansion and polar waves longer than the supercell are left out.

The bars are half the difference between two pairs of arrangements, and at least one in the last digit. They cover sampling alone, and two pairs can agree by chance.

The displacements are those of PET-MAD's harmonic phonons, and DFT's restoring work on them is 1.15 times the harmonic one.

### Wall time and hardware

VASP, r²SCAN+rVV10, self-consistent density and optical spectrum of a supercell of 120 atoms: 52 min of wall time in one run, on 60 virtual x86-64 CPUs of shared hosts, with one rank on each or on every other one
VASP, r²SCAN+rVV10, self-consistent density and optical spectrum of a supercell of 120 atoms: a median of 89 min of wall time each (80 to 118 over 4 runs, to the nearest minute), on 16 virtual x86-64 CPUs of shared hosts
